# The statistical mechanics of Pd2SCl6

The nominal charges in Pd2SCl6 are Pd +4, S -2 and Cl -1. This works out the orderings within each of its polymorphs, which polymorph is lowest at each temperature, and whether it would split into other compounds. These energies come from a learned interatomic potential, not from DFT, and are for static structures at zero pressure. Heights are in meV per atom above the lowest state that the search found. A structure is given by its space group, its conventional cell in Å and degrees, and one atom of each site, with its Wyckoff position and fractional coordinates. Wave vectors and meshes refer to the primitive cell that was calculated, which isn't always the one printed. An atom's neighbours are those within 1.2 times the distance of its nearest, with each distance scaled by the two atoms' covalent radii, and any within the sum of those radii.

## Exchanges

The energy in eV to exchange two atoms and relax, from the cheapest to the dearest exchange tried:
In S1, in a cell of 36 atoms: S with Cl, 1.78 to 4.21.
In S2, in a cell of 36 atoms: S with Cl, 1.19 to 3.76.
In S3, in a cell of 54 atoms: S with Cl, 1.01 to 3.51.
In S4, in a cell of 36 atoms: S with Cl, 0.98 to 3.39.
In S5, in a cell of 36 atoms: S with Cl, 1.72 to 3.44.
In S6, in a cell of 36 atoms: S with Cl, 1.89 to 4.25.
In S7, in a cell of 36 atoms: S with Cl, 1.80 to 3.48.
In S8, in a cell of 36 atoms: S with Cl, 1.67 to 3.66.
In S9, in a cell of 54 atoms: S with Cl, 1.09 to 3.62.
In S10, in a cell of 54 atoms: S with Cl, 0.61 to 4.26.
In S11, in a cell of 36 atoms: S with Cl, 1.66 to 4.38.
In S12, in a cell of 36 atoms: S with Cl, 1.31 to 3.48.

## Competing phases

45 phases of these elements were relaxed in the same potential. They are known or predicted structures, some with an element swapped. The lowest mixture of them with the composition Pd2SCl6, by shares of the atoms, with formation energies in eV per atom:
0.5000 of PdS2Cl6 (P-1), -0.2854
0.5000 of PdCl2 (P21/c), -0.5221
The mixture's formation energy is -0.4037 and that of the lowest state of Pd2SCl6 is -0.3881 eV per atom, so the crystal lies 15.7 meV/atom above the mixture at 0 K, without zero-point energy. At 0 K in this potential, Pd2SCl6 is unstable against decomposition into PdS2Cl6 and PdCl2. A competing phase that the list lacks would raise that height.

Other phases, with the space group that each started in, its formation energy in eV per atom and its height in meV per atom above that mixture's plane, which isn't unique, as the mixture has fewer phases than elements:
PdS2Cl8 (P21/c) -0.244, 0
PdS2Cl6 (C2/c) -0.281, +4
PdCl2 (R-3) -0.508, +14
PdCl2 (R-3m) -0.508, +14
SCl4 (C2/c) -0.106, +16
PdCl2 (P21/c) -0.502, +20
PdCl3 (C2/c) -0.372, +33
Cl2 (Cmce) 0.000, +55
SCl2 (P212121) -0.108, +59
PdCl3 (P-1) -0.337, +69
PdCl4 (Pbca) -0.263, +72
PdCl4 (C2/c) -0.256, +79
SCl (Fdd2) -0.139, +84
SCl (P21/c) -0.136, +87
SCl (Aea2) -0.129, +94
S2Cl13 (P-1) 0.013, +113
Cl2 (P42/ncm) 0.080, +135
PdCl5 (P-1) -0.143, +146
PdSCl (P-1) -0.449, +185
PdSCl (P21/c) -0.426, +208
PdSCl (P21/m) -0.409, +225
PdS6Cl2 (P21/c) -0.190, +244
S (Fddd) 0.000, +391
S (P2/c) 0.002, +393
S (P21) 0.003, +393
S (P212121) 0.007, +398
PdS2 (P21/c) -0.332, +414
PdS2 (Pbca) -0.328, +418
PdS (P42/m) -0.448, +475
PdS (P42/mmc) -0.437, +486
Pd3S8 (R-3) -0.191, +490
PdS2 (Pa-3) -0.249, +496
Pd7S4 (P21212) -0.314, +754
Pd16S7 (I-43m) -0.304, +828
Pd5S2 (C2/c) -0.251, +900
Pd3S (Cmcm) -0.262, +928
Pd7S2 (P21/c) -0.208, +1011
Pd4S (P-421c) -0.226, +1017
Pd13S2 (P-1) -0.096, +1218
Pd (Fm-3m) 0.000, +1456
Pd (P63/mmc) 0.014, +1470
Pd (P63/mmc) 0.030, +1486

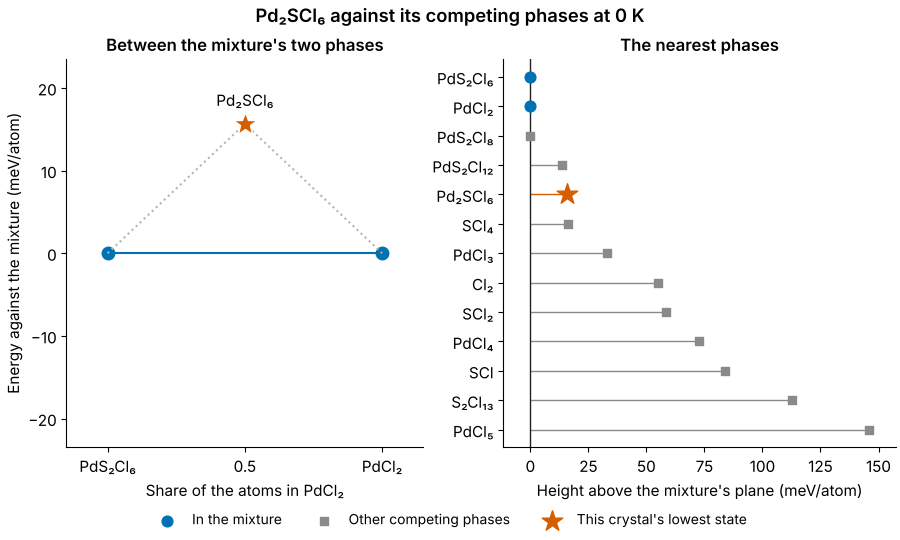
At 0 K the lowest state of Pd2SCl6 lies 15.7 meV/atom above the lowest mixture of the competing phases that were tried, which by shares of the atoms is 50% PdS2Cl6 and 50% PdCl2. On the right, the lowest form of each nearby phase is set against a plane through the mixture's energies. With fewer phases than elements that plane isn't unique, so the other phases' heights depend on its choice.

## The polymorphs against temperature

A polymorph is one ordered structure, or one framework with all its orderings, and states of nearly the same structure count as one. Its free energy is its static energy, with the free energy of its own orderings if it has any, plus harmonic vibrations, which for a framework are interpolated between those of up to three orderings. The symmetry copies of a framework's lowest ordering don't count as entropy in it. Polymorphs don't mix: at each temperature the crystal takes the one of lowest free energy. The harmonic estimate flatters floppy frameworks, above all when hot, and knows nothing of melting. Orderings are worked out for only a few frameworks at most, so any other polymorph has no entropy of mixing, and its free energy is an upper bound.

The polymorphs in order of free energy at 300 K, with the space group (at a tolerance of its own, so it can differ from the other tables') and the volume in Å³/atom of the lowest state, and the energy in meV per atom above the products: static, and then the free energy at 100, 300, 600 and 900 K:
S2, P-1, 24.56: +16.8; +15.3, +12.7, +57.6, +108.0
S1, P-1, 25.40: +15.7; +15.2, +14.4, +62.0, +115.1
S33, P1, 25.74: +24.1; +21.5, +16.0, +56.5, +102.5 (its lowest state is S31; soft modes, so its free energy is rough)
S4, P-1, 24.85: +20.9; +19.3, +16.2, +60.4, +110.0
S3, P1, 24.48: +20.6; +19.4, +17.2, +62.7, +113.7
S16, P1, 25.30: +22.4; +20.7, +17.2, +60.5, +109.3 (its lowest state is S11)
S5, P-1, 24.60: +21.3; +19.9, +17.3, +62.3, +112.7
S15, P1, 25.30: +22.7; +21.0, +17.6, +61.4, +110.6
S30, P-1, 24.81: +23.8; +21.7, +17.7, +60.4, +108.6 (its lowest state is S28)
S38, P1, 25.46: +24.5; +22.3, +17.8, +59.8, +107.3 (its lowest state is S36; soft modes, so its free energy is rough)
S29, P-1, 25.04: +23.8; +21.8, +17.9, +60.8, +109.2
S6, P-1, 24.54: +21.5; +20.3, +18.1, +63.5, +114.4
S23, P1, 24.89: +23.6; +21.7, +18.1, +61.5, +110.3
S18, P1, 25.04: +22.9; +21.4, +18.2, +62.3, +111.9
S27, P1, 25.30: +23.8; +21.9, +18.2, +61.5, +110.2
S59, P-1, 25.26: +25.7; +23.3, +18.8, +60.8, +108.2 (soft modes, so its free energy is rough)
S12, P1, 24.47: +22.5; +21.3, +19.1, +64.6, +115.6
S62, P-1, 25.00: +25.8; +23.5, +19.2, +61.5, +109.3 (soft modes, so its free energy is rough)
S7, P-1, 24.29: +21.7; +20.9, +19.4, +66.1, +118.2
S8, P-1, 24.38: +22.0; +21.3, +19.8, +66.5, +118.7
S9, P1, 25.39: +22.0; +21.2, +19.9, +66.7, +118.9
S114, P1, 25.67: +29.2; +26.4, +21.4, +62.6, +109.2 (soft modes, so its free energy is rough)
S120, P1, 25.13: +29.6; +26.8, +21.7, +62.7, +109.2 (soft modes, so its free energy is rough)
S268, P1, 24.81: +35.6; +32.0, +25.9, +65.2, +109.9 (soft modes, so its free energy is rough)

Would Pd2SCl6 split into other compounds? At each temperature in K, its lowest polymorph, that polymorph's free energy in meV per atom above the products', so that it splits where this is positive, and the reaction:
0 (static): S1, +15.7; 2 Pd2SCl6 → PdS2Cl6 + 3 PdCl2
100: S1, +15.2; 2 Pd2SCl6 → PdS2Cl6 + 3 PdCl2
200: S2, +14.1; 2 Pd2SCl6 → PdS2Cl6 + 3 PdCl2
300: S2, +12.7; 2 Pd2SCl6 → PdS2Cl6 + 3 PdCl2
450: S2, +31.8; Pd2SCl6 → 2 PdCl2 + SCl2 (gas)
600: S33, +56.5; Pd2SCl6 → 2 PdCl2 + SCl2 (gas)
750: S33, +79.5; Pd2SCl6 → 2 PdCl2 + SCl2 (gas)
900: S33, +102.5; 3 Pd2SCl6 → 3 SCl2 (gas) + Pd6Cl12 (gas)

In this potential, at 100, 200 and 300 K Pd2SCl6 is unstable, and would split into PdCl2 and PdS2Cl6; at 450, 600 and 750 K it is unstable, and would split into PdCl2 and SCl2 gas; at 900 K it is unstable, and would split into Pd6Cl12 gas and SCl2 gas. The products are the lowest mixture of the competing phases at each temperature, as ordered harmonic solids or ideal gases at 1 bar. There are no liquids, so a temperature at which a gas appears is rough. They form no solid solutions, which flatters a hot crystal. Nothing here says how fast it would split.

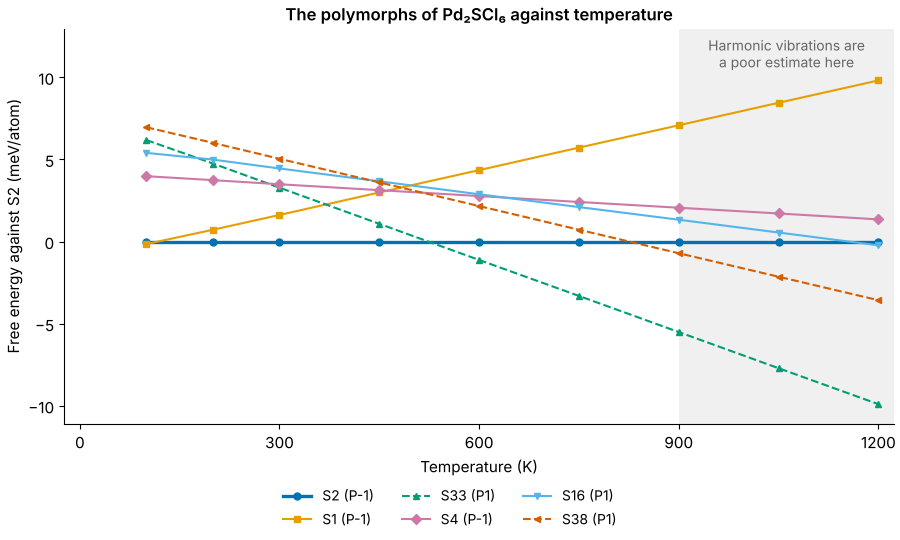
The free energies of the 6 polymorphs that come nearest to the lowest at some temperature up to 900 K, each with harmonic vibrations and any orderings of its own. The lowest is S1 at 100 K, S2 from 200 to 450 K and S33 from 600 to 900 K. The next is S1 at 300 K, 1.6 meV/atom higher, and S38 at 900 K, 4.8 meV/atom higher. Dashed lines are rough: S33 and S38 owe much to soft modes, where the harmonic estimate is poor.

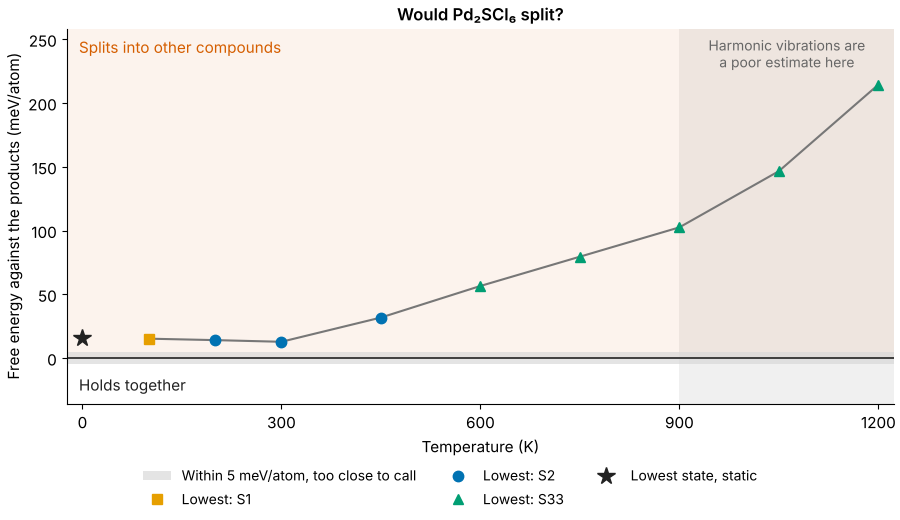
The free energy of the lowest polymorph against the lowest products at each temperature, in the learned potential with harmonic vibrations on both sides. It lies at +12.7 meV/atom at 300 K and +102.5 at 900 K. S33 owes much to soft modes, where the harmonic estimate is poor. The products are PdCl2 and PdS2Cl6 at 300 K, and Pd6Cl12 gas and SCl2 gas at 900 K. By 1200 K they are Pd16S7, PdS and Cl2 gas. They form no solid solutions, and nothing is allowed to melt.
